# The electronic structure of Zn5Fe5Co5Br24O3, state by state (part 1 of 2)

The nominal charges in Zn5Fe5Co5Br24O3 are Zn +2, Fe +2, Co +2, Br -1 and O -2. A search with a learned interatomic potential found its low states, of which a few were chosen to stand for the rest. The states were relaxed in DFT (VASP 6.6.1, r²SCAN+rVV10, PAW, a cutoff of 600 eV, no spin-orbit coupling and no U), keeping their symmetry. They were picked by the potential's energies, as the lowest states of the close polymorphs and of some unlike ones, with samples of the orderings, so some low states are left out. The relaxations used a coarser k-mesh than the final energies and bands. Spins started parallel, so other magnetic orders weren't tried here. A structure is given by its space group, its conventional cell in Å and degrees, and one atom of each site, with its Wyckoff position and fractional coordinates. Wave vectors and meshes refer to the primitive cell that was calculated, which isn't always the one printed. An atom's neighbours are those within 1.2 times the distance of its nearest, with each distance scaled by the two atoms' covalent radii, and any within the sum of those radii.

F1-1, one ordering of polymorph F1, has 42 atoms in the cell that was calculated.
Its relaxation, from the learned potential's structure, with the volume in Å³/atom, the pressure in GPa, the largest force in eV/Å and the energy in meV/atom above the last step's:
23.692 -0.17 0.214 -0.52
23.692 -0.16 0.214 -0.52
23.303 +0.21 0.216 -0.20
23.562 +0.11 0.183 -0.63
23.502 +0.23 0.207 -0.34
23.617 -0.01 0.070 -0.93
23.585 +0.02 0.171 -0.78
23.617 -0.03 0.097 -1.15
24.009 -0.36 0.110 -0.67
23.549 +0.08 0.271 -0.54
23.617 -0.05 0.106 -1.11
24.009 -0.31 0.107 -0.63
23.479 +0.14 0.126 -0.47
23.451 +0.17 0.339 +1.68
23.461 +0.24 0.145 -0.49
23.671 -0.03 0.134 -0.76
23.587 -0.01 0.178 -0.47
23.459 +0.08 0.344 +0.32
23.441 +0.20 0.167 -0.87
23.587 +0.02 0.196 -0.56
23.530 +0.16 0.110 -1.09
23.538 +0.12 0.331 -0.13
23.617 -0.05 0.106 -1.11
24.009 -0.31 0.107 -0.63
23.456 +0.18 0.248 -0.41
23.389 +0.31 0.096 -0.86
23.622 -0.01 0.102 -1.16
23.516 +0.12 0.183 -0.91
23.334 +0.26 0.115 -0.92
23.307 +0.33 0.155 +0.67
23.520 +0.09 0.172 -0.44
23.517 +0.15 0.130 -0.62
23.577 +0.06 0.151 -0.81
23.615 +0.02 0.196 0.00
The relaxation didn't finish. Its last structure:
P1; a 6.441, b 6.441, c 27.664, α 89.0, β 86.4, γ 60.0
Zn 0.364 0.597 0.968
Zn 0.235 0.384 0.061
Zn 0.322 0.098 0.951
Zn 0.480 0.762 0.049
Zn 0.889 0.574 0.962
Fe 0.448 0.355 0.724
Fe 0.529 0.666 0.498
Fe 0.126 0.013 0.724
Fe 0.892 0.162 0.021
Fe 0.855 0.002 0.497
Co 0.253 0.319 0.274
Co 0.919 0.986 0.274
Co 0.191 0.336 0.498
Co 0.787 0.687 0.724
Co 0.586 0.652 0.274
Br 0.270 0.983 0.222
Br 0.770 0.354 0.776
Br 0.471 0.683 0.670
Br 0.570 0.989 0.326
Br 0.175 0.670 0.551
Br 0.208 0.000 0.444
Br 0.751 0.995 0.942
Br 0.639 0.007 0.076
Br 0.934 0.649 0.222
Br 0.445 0.018 0.777
Br 0.137 0.350 0.671
Br 0.237 0.656 0.325
Br 0.843 0.340 0.551
Br 0.876 0.660 0.444
Br 0.418 0.708 0.890
Br 0.280 0.658 0.112
Br 0.602 0.313 0.222
Br 0.096 0.693 0.778
Br 0.803 0.010 0.671
Br 0.904 0.322 0.325
Br 0.507 0.009 0.551
Br 0.539 0.329 0.444
Br 0.071 0.346 0.889
Br 0.944 0.317 0.103
O 0.226 0.938 0.002
O 0.674 0.495 0.002
O 0.205 0.427 0.993
Zn has 4 or 5 Br/O at 1.91–2.82 Å; Fe has 5 or 6 Br/O at 1.94–2.84 Å; Co has 6 Br at 2.56–2.62 Å.
By those neighbours, the Zn polyhedra share corners and edges with one another and form sheets; the Fe polyhedra share edges with one another and form isolated groups and sheets; the Co polyhedra share edges with one another and form isolated groups and sheets. All the bonds between cations and anions together form sheets.

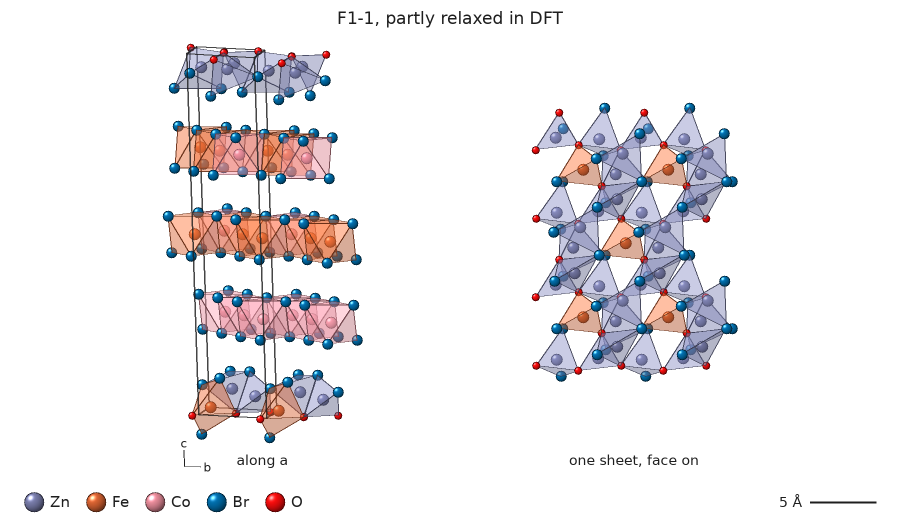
F1-1, partly relaxed in DFT, seen along a (left) and as one sheet, face on (right), with its conventional cell outlined. Polyhedra are drawn round Zn, Fe and Co.

Volume 23.62 Å³/atom. Energy +1.5 meV/atom above DFT's lowest, where the learned potential had 0.0 above its own lowest of these.
On the final k-mesh, 3×3×1, the largest force is 0.116 eV/Å.
The gap is 0.30 eV, and direct to within 0.005 eV.
The valence top lies at k = (0.000, 0.333, 0.000) in the calculated cell's axes in the down spin, and is 92% Fe d and 6% Br p. Its inverse masses along x, y and z are 0.38, 0.03 and 0.00 per electron mass.
The conduction bottom lies at k = (0.000, 0.000, 0.000) in the calculated cell's axes in the down spin, and is 99% Co d. Its inverse masses along x, y and z are 0.21, 0.21 and 0.01 per electron mass.
The net moment's size is 35.00 μB for the 42 atoms, with O 0.00 to 0.08, Fe 3.48 to 3.51, Co 2.53 to 2.54 and Br 0.00 to 0.15 in the atoms' spheres.
The relaxation and the bands in r²SCAN+rVV10 took 6225 s on 60 CPU cores (Intel(R) Xeon(R) Processor), not counting earlier runs of it.
The density of states per eV and atom, smeared by 0.1 eV, against the energy in eV from the valence top. An orbital's share counts only what lies in the atoms' spheres. Energies with no states are left out. Columns: total, O p, Fe d, Co d, Zn d, Br p, Br d, up, down.
-8.0: 0.39 0.07 0.00 0.00 0.24 0.00 0.00 0.21 0.19
-7.8: 0.49 0.07 0.00 0.00 0.34 0.01 0.00 0.26 0.23
-7.6: 0.67 0.06 0.00 0.00 0.52 0.01 0.00 0.33 0.34
-7.4: 1.01 0.04 0.00 0.00 0.84 0.03 0.00 0.50 0.51
-7.2: 1.08 0.03 0.00 0.00 0.93 0.03 0.00 0.54 0.54
-7.0: 0.96 0.02 0.00 0.00 0.86 0.02 0.00 0.47 0.49
-6.8: 0.78 0.02 0.00 0.00 0.69 0.02 0.00 0.40 0.38
-6.6: 0.47 0.01 0.00 0.00 0.42 0.01 0.00 0.22 0.25
-6.4: 0.12 0.01 0.00 0.00 0.04 0.02 0.00 0.09 0.02
-6.2: 0.40 0.03 0.02 0.01 0.08 0.09 0.00 0.30 0.10
-6.0: 0.58 0.04 0.02 0.02 0.10 0.14 0.00 0.34 0.24
-5.8: 0.76 0.04 0.03 0.05 0.07 0.22 0.00 0.50 0.26
-5.6: 0.98 0.03 0.05 0.11 0.06 0.29 0.00 0.67 0.30
-5.4: 1.15 0.02 0.08 0.20 0.03 0.34 0.00 0.79 0.36
-5.2: 1.30 0.02 0.12 0.25 0.03 0.38 0.00 0.84 0.46
-5.0: 1.29 0.03 0.18 0.19 0.03 0.38 0.00 0.78 0.51
-4.8: 1.16 0.04 0.20 0.14 0.04 0.33 0.00 0.74 0.42
-4.6: 0.83 0.04 0.16 0.13 0.04 0.20 0.00 0.61 0.23
-4.4: 0.57 0.03 0.11 0.07 0.03 0.14 0.00 0.39 0.18
-4.2: 0.94 0.04 0.17 0.10 0.03 0.27 0.00 0.55 0.39
-4.0: 1.05 0.05 0.17 0.09 0.03 0.34 0.00 0.58 0.46
-3.8: 1.23 0.07 0.16 0.13 0.04 0.42 0.00 0.68 0.54
-3.6: 1.50 0.06 0.13 0.17 0.04 0.59 0.00 0.78 0.72
-3.4: 1.57 0.06 0.10 0.17 0.04 0.66 0.00 0.65 0.92
-3.2: 1.46 0.05 0.09 0.20 0.03 0.61 0.00 0.60 0.86
-3.0: 1.32 0.06 0.09 0.23 0.04 0.51 0.00 0.67 0.65
-2.8: 1.34 0.08 0.07 0.24 0.04 0.53 0.00 0.69 0.65
-2.6: 1.03 0.06 0.09 0.13 0.03 0.43 0.00 0.58 0.45
-2.4: 0.86 0.05 0.16 0.05 0.03 0.35 0.00 0.49 0.37
-2.2: 0.76 0.03 0.19 0.03 0.02 0.30 0.00 0.56 0.20
-2.0: 0.71 0.03 0.11 0.07 0.01 0.30 0.00 0.49 0.22
-1.8: 0.69 0.01 0.05 0.16 0.01 0.28 0.00 0.45 0.23
-1.6: 0.90 0.01 0.07 0.28 0.01 0.34 0.00 0.62 0.28
-1.4: 1.14 0.01 0.13 0.44 0.00 0.35 0.00 0.67 0.47
-1.2: 0.68 0.00 0.09 0.26 0.00 0.21 0.00 0.37 0.31
-1.0: 0.13 0.00 0.02 0.03 0.00 0.05 0.00 0.09 0.03
-0.8: 0.01 0.00 0.00 0.00 0.00 0.01 0.00 0.01 0.00
-0.4: 0.04 0.00 0.03 0.00 0.00 0.00 0.00 0.00 0.04
-0.2: 0.31 0.00 0.24 0.01 0.00 0.01 0.00 0.00 0.31
0.0: 0.23 0.00 0.19 0.00 0.00 0.01 0.00 0.00 0.23
0.2: 0.08 0.00 0.01 0.06 0.00 0.00 0.00 0.00 0.08
0.4: 0.36 0.00 0.01 0.29 0.00 0.01 0.00 0.00 0.36
0.6: 0.16 0.00 0.02 0.12 0.00 0.00 0.00 0.00 0.16
0.8: 0.11 0.00 0.07 0.01 0.00 0.00 0.00 0.00 0.11
1.0: 0.32 0.00 0.21 0.05 0.00 0.01 0.00 0.00 0.32
1.2: 0.59 0.00 0.29 0.18 0.00 0.04 0.00 0.00 0.59
1.4: 0.67 0.00 0.18 0.33 0.00 0.06 0.01 0.00 0.66
1.6: 0.67 0.01 0.23 0.27 0.00 0.06 0.00 0.01 0.66
1.8: 0.46 0.00 0.27 0.07 0.00 0.05 0.00 0.00 0.46
2.0: 0.17 0.00 0.12 0.01 0.00 0.02 0.00 0.00 0.17
2.2: 0.01 0.00 0.00 0.00 0.00 0.00 0.00 0.00 0.01
2.4: 0.10 0.01 0.01 0.00 0.00 0.02 0.00 0.06 0.04
2.6: 0.16 0.00 0.08 0.00 0.00 0.02 0.00 0.02 0.14
2.8: 0.36 0.00 0.26 0.00 0.00 0.03 0.00 0.00 0.36
3.0: 0.16 0.00 0.10 0.00 0.00 0.02 0.00 0.03 0.13
3.2: 0.11 0.01 0.00 0.00 0.00 0.02 0.00 0.07 0.04
3.4: 0.15 0.01 0.00 0.00 0.00 0.02 0.00 0.07 0.08
3.6: 0.11 0.01 0.00 0.00 0.00 0.01 0.00 0.06 0.04
3.8: 0.19 0.01 0.00 0.00 0.00 0.02 0.01 0.11 0.08
4.0: 0.34 0.01 0.00 0.00 0.00 0.04 0.02 0.25 0.09
4.2: 0.28 0.01 0.00 0.00 0.00 0.03 0.02 0.20 0.08
4.4: 0.24 0.01 0.00 0.00 0.00 0.03 0.02 0.19 0.04
4.6: 0.39 0.01 0.00 0.00 0.00 0.05 0.02 0.22 0.16
4.8: 0.52 0.01 0.00 0.00 0.00 0.07 0.03 0.32 0.19
5.0: 0.44 0.01 0.00 0.00 0.00 0.05 0.03 0.22 0.21
5.2: 0.40 0.01 0.00 0.00 0.00 0.04 0.02 0.11 0.29
5.4: 0.40 0.01 0.00 0.00 0.00 0.04 0.03 0.15 0.25
5.6: 0.43 0.01 0.00 0.00 0.00 0.05 0.03 0.21 0.23
5.8: 0.56 0.01 0.01 0.00 0.01 0.06 0.04 0.25 0.31
6.0: 0.55 0.01 0.00 0.00 0.00 0.05 0.04 0.28 0.27
6.2: 0.58 0.01 0.00 0.00 0.00 0.04 0.05 0.33 0.25
6.4: 0.55 0.01 0.00 0.00 0.00 0.04 0.05 0.26 0.30
6.6: 0.56 0.01 0.01 0.00 0.00 0.04 0.05 0.25 0.31
6.8: 0.48 0.01 0.00 0.00 0.00 0.03 0.05 0.23 0.25
7.0: 0.55 0.01 0.01 0.00 0.00 0.04 0.06 0.30 0.25
7.2: 0.59 0.01 0.01 0.01 0.01 0.04 0.07 0.33 0.26
7.4: 0.60 0.01 0.01 0.01 0.00 0.05 0.07 0.32 0.27
7.6: 0.62 0.01 0.01 0.01 0.00 0.05 0.07 0.27 0.34

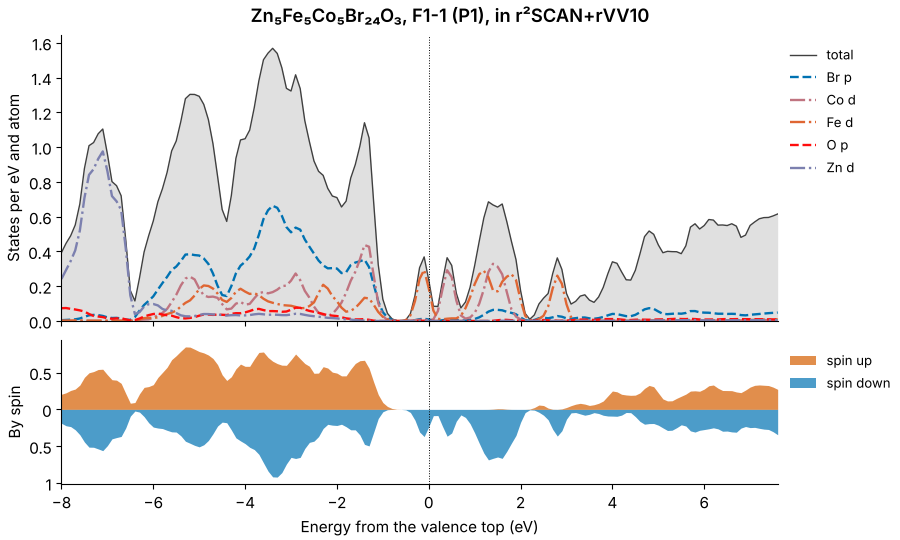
Density of states of F1-1, smeared by 0.1 eV. The gap on the k-mesh is 0.30 eV. The valence top has most weight on Fe d, and the conduction bottom on Co d. No bands along a path were calculated for this cell of 42 atoms.

F1-1033, an ordering of polymorph F1, has 42 atoms in the cell that was calculated.
The relaxation didn't finish. Its last structure:
P1; a 6.424, b 6.449, c 27.681, α 91.2, β 92.4, γ 119.7
Zn 0.480 0.811 0.497
Zn 0.813 0.478 0.497
Zn 0.624 0.038 0.969
Zn 0.757 0.374 0.062
Zn 0.101 0.532 0.963
Fe 0.882 0.867 0.722
Fe 0.102 0.947 0.022
Fe 0.747 0.426 0.274
Fe 0.214 0.528 0.722
Fe 0.691 0.600 0.951
Co 0.548 0.198 0.722
Co 0.146 0.145 0.497
Co 0.081 0.093 0.274
Co 0.415 0.761 0.274
Co 0.502 0.750 0.049
Br 0.732 0.750 0.222
Br 0.232 0.880 0.775
Br 0.535 0.856 0.669
Br 0.429 0.440 0.327
Br 0.831 0.157 0.550
Br 0.799 0.801 0.444
Br 0.249 0.252 0.946
Br 0.360 0.350 0.079
Br 0.069 0.415 0.222
Br 0.561 0.539 0.775
Br 0.862 0.515 0.669
Br 0.763 0.102 0.326
Br 0.162 0.826 0.550
Br 0.130 0.463 0.444
Br 0.590 0.869 0.892
Br 0.720 0.056 0.112
Br 0.396 0.079 0.222
Br 0.894 0.208 0.776
Br 0.203 0.188 0.669
Br 0.098 0.775 0.327
Br 0.493 0.488 0.550
Br 0.461 0.132 0.444
Br 0.929 0.570 0.887
Br 0.061 0.730 0.102
O 0.763 0.836 0.004
O 0.316 0.826 0.002
O 0.787 0.364 0.993
Zn has 4 or 6 Br/O at 1.91–2.61 Å; Fe has 5 or 6 Br/O at 1.95–2.78 Å; Co has 4 or 6 Br/O at 1.97–2.60 Å.
By those neighbours, the Zn polyhedra share corners and edges with one another and form chains and sheets; the Fe polyhedra share corners and edges with one another and form isolated groups, chains and sheets; the Co polyhedra share edges with one another and form isolated groups and sheets. All the bonds between cations and anions together form sheets.
Volume 23.67 Å³/atom. Energy +5.3 meV/atom above DFT's lowest, where the learned potential had +4.8 above its own lowest of these.
On the final k-mesh, 3×3×1, the largest force is 0.099 eV/Å.
The gap is 0.25 eV, and direct.
The valence top lies at k = (0.000, 0.000, 0.000) in the calculated cell's axes in the down spin, and is 93% Fe d and 4% Br p. Its inverse masses along x, y and z are 0.00, 0.22 and 0.00 per electron mass.
The conduction bottom lies at k = (0.000, 0.000, 0.000) in the calculated cell's axes in the down spin, and is 95% Co d and 3% Zn s. Its inverse masses along x, y and z are 0.68, 0.66 and 0.00 per electron mass.
The net moment's size is 35.00 μB for the 42 atoms, with O 0.04 to 0.23, Co 2.53 to 2.54, Fe 3.50 to 3.52 and Br 0.05 to 0.14 in the atoms' spheres.
The relaxation and the bands in r²SCAN+rVV10 took 13918 s on 60 CPU cores (Intel(R) Xeon(R) Processor), not counting earlier runs of it.

F1-1552, an ordering of polymorph F1, has 42 atoms in the cell that was calculated.
The relaxation didn't finish. Its last structure:
P1; a 6.440, b 6.453, c 27.781, α 87.1, β 87.8, γ 60.2
Zn 0.981 0.151 0.723
Zn 0.311 0.487 0.722
Zn 0.391 0.951 0.968
Zn 0.617 0.617 0.061
Zn 0.242 0.233 0.050
Fe 0.645 0.821 0.722
Fe 0.335 0.196 0.499
Fe 0.824 0.074 0.012
Fe 0.002 0.854 0.499
Fe 0.356 0.227 0.274
Co 0.692 0.558 0.275
Co 0.022 0.893 0.275
Co 0.666 0.526 0.498
Co 0.880 0.430 0.955
Co 0.442 0.434 0.959
Br 0.023 0.238 0.222
Br 0.642 0.141 0.775
Br 0.315 0.163 0.669
Br 0.016 0.554 0.327
Br 0.334 0.844 0.551
Br 0.001 0.204 0.446
Br 0.007 0.748 0.944
Br 0.994 0.632 0.076
Br 0.360 0.570 0.222
Br 0.977 0.477 0.775
Br 0.651 0.496 0.669
Br 0.354 0.882 0.326
Br 0.664 0.187 0.552
Br 0.342 0.536 0.445
Br 0.289 0.164 0.894
Br 0.340 0.929 0.112
Br 0.700 0.897 0.223
Br 0.306 0.812 0.776
Br 0.985 0.828 0.669
Br 0.689 0.216 0.327
Br 0.999 0.512 0.552
Br 0.669 0.871 0.445
Br 0.653 0.448 0.886
Br 0.688 0.248 0.098
O 0.063 0.161 0.001
O 0.499 0.158 0.001
O 0.565 0.627 0.993
Zn has 4 or 6 Br/O at 1.92–2.62 Å; Fe has 4 or 6 Br/O at 1.89–2.68 Å; Co has 4 to 6 Br/O at 1.97–2.86 Å.
By those neighbours, the Zn polyhedra share corners and edges with one another and form chains and sheets; the Fe polyhedra share edges with one another and form isolated groups and sheets; the Co polyhedra share corners and edges with one another and form isolated groups, chains and sheets. All the bonds between cations and anions together form sheets.
Volume 23.82 Å³/atom. Energy +7.0 meV/atom above DFT's lowest, where the learned potential had +7.3 above its own lowest of these.
On the final k-mesh, 3×3×1, the largest force is 0.181 eV/Å.
The gap is 0.29 eV, and direct to within 0.005 eV.
The valence top lies at k = (0.000, 0.000, 0.000) in the calculated cell's axes in the down spin, and is 94% Fe d and 5% Br p. Its inverse masses along x, y and z are 0.16, 0.38 and 0.00 per electron mass.
The conduction bottom lies at k = (0.333, 0.000, 0.000) in the calculated cell's axes in the down spin, and is 86% Co d and 11% Fe d. Its inverse masses along x, y and z are 0.02, 0.20 and 0.00 per electron mass.
The net moment's size is 35.00 μB for the 42 atoms, with O 0.12 to 0.16, Fe 3.49 to 3.65, Co 2.49 to 2.54 and Br 0.01 to 0.14 in the atoms' spheres.
The relaxation and the bands in r²SCAN+rVV10 took 20694 s on 60 CPU cores (AMD EPYC), not counting earlier runs of it.

F1-431, an ordering of polymorph F1, has 42 atoms in the cell that was calculated.
Its relaxation, from the learned potential's structure, with the volume in Å³/atom, the pressure in GPa, the largest force in eV/Å and the energy in meV/atom above the last step's:
23.693 -0.14 0.195 -0.02
23.693 -0.17 0.201 0.00
23.297 +0.26 0.224 +0.34
23.692 +0.09 0.158 -0.42
23.442 +0.39 0.123 +0.17
23.485 +0.23 0.180 +0.38
23.675 -0.08 0.100 -0.07
23.584 +0.02 0.137 -0.35
23.425 +0.33 0.156 +1.05
23.368 +0.48 0.222 +2.89
23.692 +0.06 0.080 -0.17
24.116 -0.46 0.101 +0.40
23.816 -0.18 0.089 -0.27
23.777 -0.18 0.099 +0.03
23.724 -0.07 0.168 -0.35
23.512 +0.05 0.320 +0.92
23.630 0.00 0.090 -0.42
23.566 +0.12 0.115 0.00
The relaxation didn't finish. Its last structure:
P1; a 6.441, b 6.449, c 27.613, α 86.4, β 87.4, γ 60.1
Zn 0.691 0.564 0.277
Zn 0.409 0.964 0.966
Zn 0.619 0.623 0.059
Zn 0.246 0.245 0.048
Zn 0.426 0.470 0.960
Fe 0.839 0.057 0.017
Fe 0.998 0.854 0.500
Fe 0.015 0.903 0.277
Fe 0.351 0.239 0.277
Fe 0.907 0.401 0.949
Co 0.641 0.812 0.722
Co 0.330 0.189 0.500
Co 0.975 0.144 0.722
Co 0.663 0.521 0.499
Co 0.308 0.478 0.722
Br 0.019 0.252 0.223
Br 0.638 0.131 0.774
Br 0.312 0.156 0.670
Br 0.014 0.556 0.331
Br 0.329 0.842 0.552
Br 0.001 0.202 0.447
Br 0.999 0.751 0.942
Br 0.995 0.649 0.075
Br 0.357 0.577 0.223
Br 0.971 0.467 0.773
Br 0.646 0.490 0.670
Br 0.347 0.891 0.330
Br 0.656 0.180 0.552
Br 0.338 0.530 0.447
Br 0.277 0.136 0.889
Br 0.347 0.938 0.111
Br 0.694 0.913 0.222
Br 0.303 0.799 0.774
Br 0.979 0.823 0.670
Br 0.682 0.224 0.331
Br 0.993 0.507 0.552
Br 0.665 0.868 0.447
Br 0.639 0.435 0.885
Br 0.687 0.263 0.101
O 0.070 0.164 0.001
O 0.505 0.177 0.999
O 0.572 0.638 0.991
Zn has 4 or 6 Br/O at 1.91–2.64 Å; Fe has 5 or 6 Br/O at 1.94–2.76 Å; Co has 6 Br at 2.57–2.59 Å.
By those neighbours, the Zn polyhedra share corners and edges with one another and form isolated groups and sheets; the Fe polyhedra share corners and edges with one another and form isolated groups, chains and sheets; the Co polyhedra share edges with one another and form sheets. All the bonds between cations and anions together form sheets.

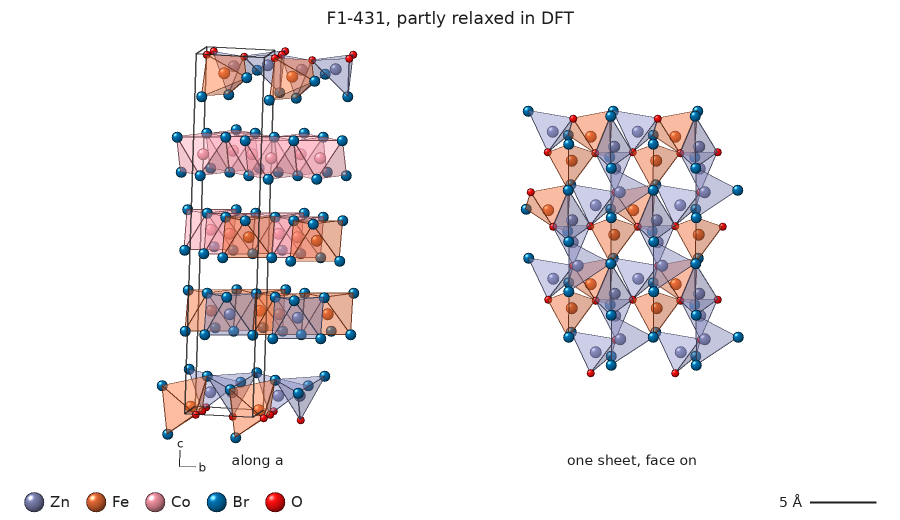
F1-431, partly relaxed in DFT, seen along a (left) and as one sheet, face on (right), with its conventional cell outlined. Polyhedra are drawn round Zn, Fe and Co.

Volume 23.63 Å³/atom. Energy +1.2 meV/atom above DFT's lowest, where the learned potential had +0.9 above its own lowest of these.
On the final k-mesh, 3×3×1, the largest force is 0.084 eV/Å.
The gap is 0.37 eV, and the smallest direct one 0.40 eV.
The valence top lies at k = (-0.333, 0.333, 0.000) in the calculated cell's axes in the down spin, and is 92% Fe d and 4% Br p. Its inverse masses along x, y and z are 0.09, 0.06 and 0.00 per electron mass.
The conduction bottom lies at k = (0.000, 0.333, 0.000) in the calculated cell's axes in the down spin, and is 86% Co d and 11% Fe d. Its inverse masses along x, y and z are 0.28, -0.07 and 0.00 per electron mass.
The net moment's size is 35.00 μB for the 42 atoms, with O 0.04 to 0.16, Fe 3.49 to 3.51, Co 2.54 and Br 0.01 to 0.15 in the atoms' spheres.
The relaxation and the bands in r²SCAN+rVV10 took 4368 s on 60 CPU cores (Intel(R) Xeon(R) Processor), not counting earlier runs of it.
The bands nearest the valence top, in eV from it, for the up spin:
Γ: -1.33 -1.27 -1.19 -1.14 -1.11 -1.10 -1.05 -1.05 1.59 2.69 3.42 3.48 3.68 3.95 4.06 4.30
X: -1.44 -1.42 -1.40 -1.38 -1.29 -1.25 -1.15 -1.11 2.67 2.92 3.47 3.69 3.90 4.05 4.07 4.23
Y: -1.33 -1.27 -1.19 -1.14 -1.11 -1.10 -1.05 -1.05 1.59 2.68 3.39 3.61 3.63 3.93 4.02 4.33
Z: -1.46 -1.44 -1.41 -1.40 -1.36 -1.24 -1.14 -1.08 2.65 2.98 3.04 3.65 3.70 3.91 4.20 4.25
R: -1.46 -1.41 -1.39 -1.39 -1.34 -1.24 -1.16 -1.13 2.70 3.00 3.14 3.68 3.91 3.93 4.23 4.34
T: -1.46 -1.44 -1.42 -1.40 -1.36 -1.24 -1.14 -1.08 2.65 2.98 3.04 3.65 3.69 3.92 4.20 4.25
U: -1.44 -1.43 -1.39 -1.39 -1.34 -1.24 -1.15 -1.13 2.70 3.00 3.14 3.69 3.91 3.93 4.23 4.34
V: -1.44 -1.42 -1.40 -1.38 -1.29 -1.24 -1.16 -1.11 2.67 2.92 3.47 3.67 3.91 4.05 4.07 4.22
0.2 of the way from Γ to X: -1.37 -1.33 -1.22 -1.20 -1.17 -1.13 -1.12 -1.08 1.70 2.76 3.48 3.59 3.71 3.99 4.15 4.40
0.4 of the way from Γ to X: -1.46 -1.43 -1.38 -1.32 -1.25 -1.19 -1.16 -1.13 2.00 2.86 3.56 3.76 3.99 4.08 4.34 4.42
0.6 of the way from Γ to X: -1.46 -1.39 -1.38 -1.34 -1.32 -1.29 -1.27 -1.13 2.36 2.85 3.58 3.89 4.10 4.18 4.27 4.37
0.8 of the way from Γ to X: -1.44 -1.42 -1.41 -1.39 -1.30 -1.29 -1.22 -1.12 2.70 2.76 3.53 3.81 3.97 4.06 4.17 4.25
0.2 of the way from Y to Γ: -1.33 -1.27 -1.19 -1.14 -1.11 -1.10 -1.05 -1.05 1.59 2.68 3.39 3.58 3.64 3.93 4.03 4.33
0.4 of the way from Y to Γ: -1.33 -1.27 -1.19 -1.14 -1.11 -1.10 -1.05 -1.05 1.59 2.68 3.39 3.55 3.66 3.94 4.04 4.32
0.6 of the way from Y to Γ: -1.33 -1.27 -1.19 -1.14 -1.11 -1.10 -1.05 -1.05 1.59 2.69 3.40 3.52 3.67 3.94 4.05 4.31
0.8 of the way from Y to Γ: -1.33 -1.27 -1.19 -1.14 -1.11 -1.10 -1.05 -1.05 1.59 2.69 3.41 3.49 3.68 3.95 4.06 4.31
0.2 of the way from Γ to Z: -1.37 -1.32 -1.24 -1.20 -1.17 -1.15 -1.12 -1.07 1.70 2.76 3.51 3.56 3.69 4.00 4.13 4.40
0.4 of the way from Γ to Z: -1.46 -1.44 -1.41 -1.37 -1.29 -1.20 -1.16 -1.12 2.00 2.86 3.46 3.73 3.99 4.14 4.30 4.40
0.6 of the way from Γ to Z: -1.48 -1.44 -1.40 -1.38 -1.36 -1.30 -1.29 -1.10 2.36 2.85 3.31 3.91 4.10 4.21 4.27 4.37
0.8 of the way from Γ to Z: -1.47 -1.45 -1.43 -1.40 -1.37 -1.29 -1.23 -1.09 2.69 2.77 3.16 3.79 3.82 4.02 4.20 4.28
0.2 of the way from R to Γ: -1.44 -1.40 -1.40 -1.39 -1.35 -1.30 -1.22 -1.15 2.70 2.79 3.33 3.81 3.95 4.03 4.23 4.28
0.4 of the way from R to Γ: -1.46 -1.42 -1.41 -1.39 -1.33 -1.29 -1.26 -1.15 2.34 2.87 3.48 3.93 4.05 4.13 4.24 4.35
0.6 of the way from R to Γ: -1.46 -1.44 -1.42 -1.35 -1.30 -1.19 -1.16 -1.14 1.98 2.87 3.55 3.75 3.96 4.05 4.29 4.42
0.8 of the way from R to Γ: -1.34 -1.32 -1.25 -1.22 -1.18 -1.14 -1.12 -1.07 1.70 2.76 3.48 3.59 3.71 4.00 4.11 4.40
0.2 of the way from Γ to T: -1.37 -1.32 -1.24 -1.20 -1.17 -1.15 -1.12 -1.07 1.70 2.76 3.51 3.55 3.68 4.01 4.12 4.40
0.4 of the way from Γ to T: -1.46 -1.44 -1.41 -1.37 -1.29 -1.20 -1.16 -1.12 2.00 2.86 3.46 3.73 3.98 4.15 4.30 4.40
0.6 of the way from Γ to T: -1.48 -1.43 -1.41 -1.38 -1.36 -1.30 -1.29 -1.10 2.36 2.85 3.31 3.91 4.10 4.21 4.28 4.36
0.8 of the way from Γ to T: -1.46 -1.45 -1.43 -1.40 -1.37 -1.29 -1.23 -1.09 2.69 2.77 3.16 3.79 3.82 4.02 4.20 4.27
0.2 of the way from U to Γ: -1.44 -1.41 -1.39 -1.38 -1.36 -1.30 -1.22 -1.15 2.70 2.79 3.33 3.81 3.95 4.03 4.23 4.28
0.4 of the way from U to Γ: -1.46 -1.42 -1.41 -1.40 -1.33 -1.29 -1.26 -1.15 2.34 2.87 3.48 3.93 4.05 4.13 4.25 4.35
0.6 of the way from U to Γ: -1.46 -1.44 -1.41 -1.35 -1.30 -1.19 -1.16 -1.14 1.98 2.87 3.55 3.75 3.96 4.05 4.29 4.42
0.8 of the way from U to Γ: -1.34 -1.32 -1.25 -1.22 -1.18 -1.14 -1.12 -1.07 1.70 2.76 3.48 3.58 3.71 4.00 4.11 4.40
0.2 of the way from Γ to V: -1.37 -1.33 -1.22 -1.20 -1.17 -1.13 -1.12 -1.08 1.70 2.76 3.47 3.61 3.71 3.99 4.14 4.41
0.4 of the way from Γ to V: -1.46 -1.43 -1.38 -1.32 -1.25 -1.19 -1.16 -1.13 2.00 2.86 3.56 3.76 3.98 4.10 4.33 4.41
0.6 of the way from Γ to V: -1.46 -1.40 -1.38 -1.34 -1.32 -1.29 -1.27 -1.13 2.36 2.85 3.58 3.89 4.10 4.17 4.28 4.37
0.8 of the way from Γ to V: -1.44 -1.42 -1.41 -1.39 -1.30 -1.29 -1.22 -1.12 2.70 2.76 3.53 3.79 3.99 4.05 4.17 4.24
The bands nearest the valence top, in eV from it, for the down spin:
Γ: -1.17 -1.17 -1.16 -0.32 -0.28 -0.17 -0.11 -0.10 0.37 0.40 0.48 0.48 0.53 0.73 0.90 0.95
X: -1.19 -1.19 -1.05 -0.28 -0.26 -0.20 -0.19 -0.03 0.46 0.52 0.55 0.55 0.66 0.66 0.87 1.02
Y: -1.17 -1.17 -1.16 -0.32 -0.28 -0.17 -0.11 -0.10 0.37 0.40 0.48 0.48 0.53 0.73 0.90 0.94
Z: -1.19 -1.18 -1.05 -0.46 -0.29 -0.26 -0.22 -0.01 0.47 0.54 0.55 0.66 0.66 0.78 0.99 1.02
R: -1.19 -1.19 -1.05 -0.41 -0.34 -0.16 -0.09 0.02 0.35 0.52 0.54 0.66 0.67 0.79 0.94 1.04
T: -1.19 -1.18 -1.05 -0.46 -0.29 -0.26 -0.22 -0.01 0.47 0.54 0.55 0.66 0.66 0.78 0.99 1.02
U: -1.19 -1.19 -1.05 -0.41 -0.34 -0.16 -0.09 0.02 0.35 0.52 0.54 0.66 0.67 0.79 0.94 1.04
V: -1.19 -1.19 -1.05 -0.28 -0.26 -0.20 -0.19 -0.03 0.46 0.52 0.55 0.55 0.66 0.66 0.87 1.02
0.2 of the way from Γ to X: -1.18 -1.17 -1.16 -0.32 -0.28 -0.17 -0.11 -0.10 0.38 0.42 0.49 0.49 0.56 0.74 0.91 0.96
0.4 of the way from Γ to X: -1.22 -1.16 -1.13 -0.31 -0.26 -0.18 -0.14 -0.08 0.40 0.47 0.51 0.52 0.62 0.74 0.92 0.99
0.6 of the way from Γ to X: -1.21 -1.16 -1.09 -0.29 -0.23 -0.19 -0.18 -0.06 0.43 0.50 0.53 0.57 0.66 0.68 0.91 1.00
0.8 of the way from Γ to X: -1.20 -1.16 -1.06 -0.29 -0.24 -0.20 -0.19 -0.04 0.45 0.53 0.54 0.59 0.62 0.67 0.88 1.01
0.2 of the way from Y to Γ: -1.17 -1.17 -1.16 -0.32 -0.28 -0.17 -0.11 -0.10 0.37 0.40 0.48 0.48 0.53 0.73 0.90 0.94
0.4 of the way from Y to Γ: -1.17 -1.17 -1.16 -0.32 -0.28 -0.17 -0.11 -0.10 0.37 0.40 0.48 0.48 0.53 0.73 0.90 0.95
0.6 of the way from Y to Γ: -1.17 -1.17 -1.16 -0.32 -0.28 -0.17 -0.11 -0.10 0.37 0.40 0.48 0.48 0.53 0.73 0.90 0.95
0.8 of the way from Y to Γ: -1.17 -1.17 -1.16 -0.32 -0.28 -0.17 -0.11 -0.10 0.37 0.40 0.48 0.48 0.53 0.73 0.90 0.95
0.2 of the way from Γ to Z: -1.18 -1.17 -1.15 -0.32 -0.27 -0.18 -0.11 -0.10 0.38 0.42 0.49 0.49 0.56 0.73 0.93 0.96
0.4 of the way from Γ to Z: -1.22 -1.16 -1.12 -0.32 -0.25 -0.21 -0.14 -0.07 0.40 0.47 0.51 0.52 0.62 0.74 0.97 0.99
0.6 of the way from Γ to Z: -1.21 -1.16 -1.09 -0.36 -0.26 -0.23 -0.19 -0.04 0.43 0.51 0.53 0.57 0.66 0.76 0.99 1.00
0.8 of the way from Γ to Z: -1.19 -1.16 -1.06 -0.43 -0.28 -0.24 -0.22 -0.02 0.46 0.53 0.54 0.62 0.67 0.78 0.99 1.01
0.2 of the way from R to Γ: -1.23 -1.17 -1.06 -0.38 -0.32 -0.17 -0.09 0.01 0.36 0.51 0.54 0.62 0.68 0.78 0.95 1.04
0.4 of the way from R to Γ: -1.24 -1.16 -1.09 -0.35 -0.27 -0.19 -0.09 -0.03 0.38 0.48 0.52 0.57 0.66 0.76 0.98 1.03
0.6 of the way from R to Γ: -1.22 -1.17 -1.13 -0.33 -0.23 -0.21 -0.09 -0.07 0.38 0.45 0.50 0.52 0.62 0.74 0.97 1.01
0.8 of the way from R to Γ: -1.18 -1.17 -1.16 -0.32 -0.27 -0.18 -0.10 -0.10 0.37 0.42 0.48 0.49 0.56 0.73 0.93 0.96
0.2 of the way from Γ to T: -1.18 -1.17 -1.15 -0.32 -0.27 -0.18 -0.11 -0.10 0.38 0.42 0.49 0.49 0.56 0.73 0.93 0.96
0.4 of the way from Γ to T: -1.22 -1.16 -1.12 -0.32 -0.25 -0.21 -0.14 -0.07 0.40 0.47 0.51 0.52 0.62 0.74 0.97 0.99
0.6 of the way from Γ to T: -1.21 -1.16 -1.09 -0.36 -0.26 -0.23 -0.19 -0.04 0.43 0.51 0.53 0.57 0.66 0.76 0.99 1.00
0.8 of the way from Γ to T: -1.19 -1.16 -1.06 -0.43 -0.28 -0.24 -0.22 -0.02 0.46 0.53 0.54 0.62 0.67 0.78 0.99 1.01
0.2 of the way from U to Γ: -1.23 -1.17 -1.06 -0.38 -0.32 -0.17 -0.09 0.01 0.36 0.51 0.54 0.62 0.68 0.78 0.95 1.04
0.4 of the way from U to Γ: -1.24 -1.16 -1.09 -0.35 -0.27 -0.19 -0.09 -0.03 0.38 0.48 0.52 0.57 0.66 0.76 0.98 1.03
0.6 of the way from U to Γ: -1.22 -1.17 -1.13 -0.33 -0.23 -0.21 -0.09 -0.07 0.38 0.45 0.50 0.52 0.62 0.74 0.97 1.01
0.8 of the way from U to Γ: -1.18 -1.17 -1.16 -0.32 -0.27 -0.18 -0.10 -0.10 0.37 0.42 0.48 0.49 0.56 0.73 0.93 0.96
0.2 of the way from Γ to V: -1.18 -1.17 -1.16 -0.32 -0.28 -0.17 -0.11 -0.10 0.38 0.42 0.49 0.49 0.56 0.74 0.91 0.96
0.4 of the way from Γ to V: -1.22 -1.16 -1.13 -0.31 -0.26 -0.18 -0.14 -0.08 0.40 0.47 0.51 0.52 0.62 0.74 0.92 0.99
0.6 of the way from Γ to V: -1.21 -1.16 -1.09 -0.29 -0.23 -0.19 -0.18 -0.06 0.43 0.50 0.53 0.57 0.66 0.68 0.91 1.00
0.8 of the way from Γ to V: -1.20 -1.16 -1.06 -0.29 -0.24 -0.20 -0.19 -0.04 0.45 0.53 0.54 0.59 0.62 0.67 0.88 1.01
The density of states per eV and atom, smeared by 0.1 eV, against the energy in eV from the valence top. An orbital's share counts only what lies in the atoms' spheres. Energies with no states are left out. Columns: total, O p, Fe d, Co d, Zn d, Br p, Br d, up, down.
-8.0: 0.34 0.07 0.00 0.00 0.21 0.00 0.00 0.18 0.16
-7.8: 0.44 0.07 0.00 0.00 0.31 0.01 0.00 0.24 0.21
-7.6: 0.89 0.06 0.01 0.00 0.72 0.02 0.00 0.45 0.44
-7.4: 1.61 0.04 0.00 0.00 1.40 0.04 0.00 0.79 0.82
-7.2: 1.03 0.03 0.00 0.00 0.90 0.03 0.00 0.51 0.52
-7.0: 0.74 0.02 0.00 0.00 0.64 0.02 0.00 0.37 0.37
-6.8: 0.69 0.02 0.00 0.00 0.59 0.02 0.00 0.33 0.36
-6.6: 0.17 0.01 0.00 0.00 0.13 0.01 0.00 0.08 0.09
-6.4: 0.26 0.02 0.02 0.00 0.07 0.05 0.00 0.22 0.04
-6.2: 0.51 0.04 0.02 0.01 0.10 0.12 0.00 0.31 0.20
-6.0: 0.46 0.04 0.02 0.01 0.07 0.11 0.00 0.23 0.23
-5.8: 0.67 0.04 0.04 0.04 0.05 0.19 0.00 0.44 0.23
-5.6: 0.79 0.02 0.06 0.07 0.03 0.25 0.00 0.65 0.14
-5.4: 1.29 0.02 0.09 0.17 0.03 0.41 0.00 0.80 0.50
-5.2: 1.31 0.03 0.13 0.27 0.04 0.36 0.00 0.88 0.42
-5.0: 1.42 0.04 0.18 0.25 0.04 0.40 0.00 0.87 0.55
-4.8: 1.08 0.04 0.17 0.13 0.04 0.31 0.00 0.67 0.41
-4.6: 0.77 0.04 0.15 0.11 0.04 0.18 0.00 0.55 0.21
-4.4: 0.75 0.05 0.15 0.13 0.03 0.17 0.00 0.53 0.22
-4.2: 0.78 0.03 0.14 0.06 0.03 0.25 0.00 0.42 0.37
-4.0: 1.03 0.04 0.16 0.08 0.03 0.35 0.00 0.57 0.47
-3.8: 1.23 0.06 0.14 0.10 0.03 0.46 0.00 0.64 0.59
-3.6: 1.44 0.06 0.11 0.18 0.04 0.56 0.00 0.77 0.68
-3.4: 1.62 0.06 0.11 0.19 0.03 0.68 0.00 0.70 0.92
-3.2: 1.39 0.05 0.09 0.17 0.03 0.59 0.00 0.56 0.83
-3.0: 1.27 0.06 0.08 0.24 0.03 0.49 0.00 0.61 0.66
-2.8: 1.25 0.05 0.09 0.25 0.03 0.47 0.00 0.73 0.52
-2.6: 1.17 0.05 0.11 0.16 0.03 0.49 0.00 0.63 0.54
-2.4: 1.03 0.04 0.18 0.08 0.03 0.42 0.00 0.66 0.37
-2.2: 0.79 0.03 0.15 0.03 0.02 0.35 0.00 0.52 0.27
-2.0: 0.63 0.03 0.11 0.03 0.01 0.29 0.00 0.42 0.21
-1.8: 0.59 0.02 0.09 0.10 0.01 0.24 0.00 0.46 0.12
-1.6: 0.84 0.01 0.09 0.30 0.00 0.28 0.00 0.58 0.26
-1.4: 1.05 0.01 0.10 0.39 0.00 0.35 0.00 0.66 0.38
-1.2: 0.74 0.01 0.07 0.33 0.00 0.21 0.00 0.36 0.37
-1.0: 0.23 0.01 0.02 0.11 0.00 0.06 0.00 0.10 0.12
-0.6: 0.01 0.00 0.01 0.00 0.00 0.00 0.00 0.00 0.01
-0.4: 0.14 0.00 0.11 0.00 0.00 0.01 0.00 0.00 0.14
-0.2: 0.31 0.00 0.24 0.00 0.00 0.01 0.00 0.00 0.31
0.0: 0.13 0.00 0.11 0.00 0.00 0.00 0.00 0.00 0.13
0.2: 0.02 0.00 0.01 0.01 0.00 0.00 0.00 0.00 0.02
0.4: 0.21 0.00 0.01 0.17 0.00 0.00 0.00 0.00 0.21
0.6: 0.38 0.00 0.05 0.27 0.00 0.01 0.00 0.00 0.38
0.8: 0.17 0.00 0.09 0.04 0.00 0.01 0.00 0.00 0.17
1.0: 0.37 0.00 0.28 0.02 0.00 0.01 0.00 0.00 0.37
1.2: 0.43 0.00 0.26 0.09 0.00 0.02 0.00 0.00 0.43
1.4: 0.61 0.00 0.14 0.32 0.00 0.06 0.01 0.00 0.61
1.6: 0.78 0.00 0.22 0.36 0.00 0.09 0.01 0.01 0.77
1.8: 0.41 0.01 0.19 0.11 0.00 0.04 0.00 0.00 0.41
2.0: 0.14 0.00 0.09 0.01 0.00 0.01 0.00 0.00 0.14
2.2: 0.08 0.00 0.05 0.00 0.00 0.00 0.00 0.00 0.07
2.4: 0.12 0.00 0.04 0.00 0.00 0.01 0.00 0.05 0.08
2.6: 0.31 0.00 0.16 0.00 0.00 0.03 0.01 0.06 0.25
2.8: 0.36 0.00 0.20 0.00 0.00 0.04 0.01 0.07 0.29
3.0: 0.16 0.00 0.05 0.00 0.00 0.03 0.00 0.03 0.13
3.2: 0.10 0.00 0.01 0.00 0.00 0.02 0.00 0.05 0.05
3.4: 0.11 0.01 0.01 0.00 0.00 0.02 0.00 0.06 0.05
3.6: 0.11 0.01 0.01 0.00 0.00 0.01 0.00 0.05 0.06
3.8: 0.11 0.01 0.00 0.00 0.00 0.01 0.00 0.07 0.04
4.0: 0.27 0.01 0.00 0.00 0.00 0.03 0.02 0.21 0.06
4.2: 0.35 0.01 0.00 0.00 0.00 0.04 0.02 0.28 0.07
4.4: 0.25 0.01 0.00 0.00 0.00 0.03 0.02 0.20 0.05
4.6: 0.32 0.01 0.00 0.00 0.00 0.04 0.02 0.16 0.16
4.8: 0.49 0.01 0.00 0.00 0.00 0.06 0.03 0.27 0.22
5.0: 0.50 0.01 0.01 0.00 0.00 0.06 0.03 0.26 0.24
5.2: 0.33 0.01 0.00 0.00 0.00 0.03 0.02 0.13 0.20
5.4: 0.42 0.01 0.01 0.00 0.00 0.05 0.03 0.17 0.26
5.6: 0.54 0.01 0.01 0.00 0.00 0.06 0.04 0.23 0.31
5.8: 0.52 0.01 0.01 0.00 0.00 0.05 0.04 0.25 0.27
6.0: 0.56 0.01 0.01 0.00 0.00 0.04 0.04 0.30 0.26
6.2: 0.62 0.01 0.01 0.00 0.00 0.05 0.05 0.33 0.29
6.4: 0.54 0.01 0.01 0.00 0.00 0.04 0.05 0.23 0.32
6.6: 0.53 0.01 0.01 0.00 0.00 0.04 0.05 0.23 0.31
6.8: 0.47 0.01 0.01 0.00 0.00 0.03 0.05 0.28 0.19
7.0: 0.56 0.01 0.01 0.00 0.01 0.04 0.06 0.30 0.26
7.2: 0.64 0.01 0.01 0.01 0.01 0.05 0.07 0.32 0.32
7.4: 0.66 0.01 0.01 0.01 0.01 0.05 0.08 0.39 0.27
7.6: 0.73 0.01 0.01 0.01 0.01 0.06 0.09 0.40 0.33
7.8: 0.83 0.01 0.01 0.01 0.01 0.07 0.11 0.41 0.43
8.0: 0.84 0.01 0.01 0.01 0.01 0.07 0.11 0.46 0.38
8.2: 0.84 0.01 0.01 0.01 0.01 0.07 0.11 0.41 0.42
8.4: 0.89 0.01 0.01 0.01 0.01 0.08 0.12 0.47 0.42
8.6: 0.97 0.01 0.01 0.01 0.01 0.09 0.14 0.53 0.43
8.8: 0.84 0.01 0.01 0.01 0.01 0.08 0.12 0.38 0.46
9.0: 0.77 0.01 0.01 0.01 0.00 0.07 0.11 0.28 0.49
9.2: 0.66 0.01 0.01 0.01 0.01 0.06 0.09 0.27 0.39

F1-SQS, a special quasirandom structure of polymorph F1, has 42 atoms in the cell that was calculated.
The relaxation didn't finish. Its last structure:
P1; a 6.425, b 6.442, c 27.601, α 87.4, β 88.8, γ 60.2
Zn 0.999 0.855 0.498
Zn 0.988 0.902 0.274
Zn 0.664 0.523 0.497
Zn 0.388 0.957 0.972
Zn 0.893 0.439 0.957
Fe 0.661 0.812 0.722
Fe 0.331 0.189 0.498
Fe 0.854 0.056 0.024
Fe 0.345 0.479 0.722
Fe 0.285 0.246 0.054
Co 0.995 0.149 0.722
Co 0.656 0.568 0.274
Co 0.323 0.235 0.274
Co 0.601 0.618 0.061
Co 0.440 0.435 0.956
Br 0.988 0.250 0.222
Br 0.672 0.135 0.775
Br 0.333 0.158 0.669
Br 0.990 0.555 0.327
Br 0.332 0.844 0.551
Br 0.998 0.198 0.444
Br 0.011 0.750 0.945
Br 0.959 0.649 0.078
Br 0.323 0.576 0.222
Br 0.998 0.471 0.774
Br 0.671 0.484 0.668
Br 0.326 0.892 0.326
Br 0.664 0.180 0.551
Br 0.330 0.534 0.444
Br 0.329 0.145 0.895
Br 0.303 0.929 0.110
Br 0.655 0.911 0.222
Br 0.329 0.806 0.776
Br 0.998 0.829 0.669
Br 0.654 0.227 0.326
Br 0.000 0.512 0.551
Br 0.663 0.866 0.444
Br 0.683 0.426 0.887
Br 0.638 0.269 0.104
O 0.068 0.175 0.005
O 0.521 0.159 0.002
O 0.561 0.622 0.993
Zn has 4 or 6 Br/O at 1.94–2.62 Å; Fe has 5 or 6 Br/O at 1.93–2.82 Å; Co has 4 or 6 Br/O at 1.91–2.62 Å.
By those neighbours, the Zn polyhedra share corners and edges with one another and form isolated groups, chains and sheets; the Fe polyhedra share corners and edges with one another and form isolated groups and sheets; the Co polyhedra share corners and edges with one another and form isolated groups and sheets. All the bonds between cations and anions together form sheets.
Volume 23.57 Å³/atom. Energy +13.5 meV/atom above DFT's lowest, where the learned potential had +12.5 above its own lowest of these.
On the final k-mesh, 3×3×1, the largest force is 0.194 eV/Å.
The gap is 0.23 eV, and the smallest direct one 0.24 eV.
The valence top lies at k = (0.000, 0.000, 0.000) in the calculated cell's axes in the down spin, and is 94% Fe d and 5% Br p. Its inverse masses along x, y and z are 0.15, 0.40 and 0.00 per electron mass.
The conduction bottom lies at k = (0.000, 0.333, 0.000) in the calculated cell's axes in the down spin, and is 95% Co d. Its inverse masses along x, y and z are 0.26, 0.01 and 0.00 per electron mass.
The net moment's size is 35.00 μB for the 42 atoms, with O 0.13 to 0.22, Fe 3.48 to 3.52, Co 2.48 to 2.56 and Br 0.04 to 0.14 in the atoms' spheres.
The relaxation and the bands in r²SCAN+rVV10 took 4063 s on 60 CPU cores (Intel(R) Xeon(R) Processor), not counting earlier runs of it.

F2-1, one ordering of polymorph F2, has 42 atoms in the cell that was calculated.
Its relaxation, from the learned potential's structure, with the volume in Å³/atom, the pressure in GPa, the largest force in eV/Å and the energy in meV/atom above the last step's:
23.861 -0.29 0.199 -0.76
23.433 +0.23 0.199 -0.52
23.708 +0.08 0.159 -1.02
23.708 +0.04 0.159 -0.91
24.149 -0.38 0.164 -0.43
23.785 +0.04 0.390 -0.07
23.782 +0.02 0.324 0.00
The relaxation didn't finish. Its last structure:
P1; a 6.434, b 6.453, c 27.760, α 84.9, β 86.8, γ 60.2
Zn 0.754 0.939 0.975
Zn 0.494 0.185 0.068
Zn 0.258 0.415 0.964
Zn 0.859 0.577 0.049
Zn 0.675 0.562 0.940
Fe 0.738 0.031 0.502
Fe 0.423 0.690 0.502
Fe 0.294 0.762 0.026
Fe 0.756 0.777 0.278
Fe 0.071 0.608 0.726
Co 0.736 0.276 0.726
Co 0.081 0.358 0.502
Co 0.089 0.110 0.279
Co 0.405 0.941 0.726
Co 0.422 0.443 0.278
Br 0.761 0.457 0.226
Br 0.068 0.926 0.778
Br 0.738 0.962 0.673
Br 0.751 0.093 0.331
Br 0.746 0.341 0.556
Br 0.083 0.047 0.449
Br 0.067 0.195 0.939
Br 0.106 0.158 0.076
Br 0.420 0.134 0.226
Br 0.731 0.589 0.778
Br 0.412 0.627 0.674
Br 0.418 0.759 0.330
Br 0.408 0.010 0.556
Br 0.752 0.708 0.448
Br 0.739 0.871 0.892
Br 0.763 0.830 0.115
Br 0.096 0.796 0.226
Br 0.403 0.254 0.778
Br 0.073 0.293 0.673
Br 0.090 0.421 0.330
Br 0.077 0.674 0.554
Br 0.416 0.376 0.449
Br 0.390 0.551 0.891
Br 0.420 0.526 0.108
O 0.056 0.686 0.005
O 0.601 0.708 0.002
O 0.543 0.230 0.001
Zn has 4 Br/O at 1.87–2.58 Å; Fe has 4 or 6 Br/O at 1.92–2.72 Å; Co has 6 Br at 2.57–2.61 Å.
By those neighbours, the Zn polyhedra share corners and edges with one another and form sheets; the Fe polyhedra share edges with one another and form isolated groups and sheets; the Co polyhedra share edges with one another and form isolated groups and sheets. All the bonds between cations and anions together form sheets.

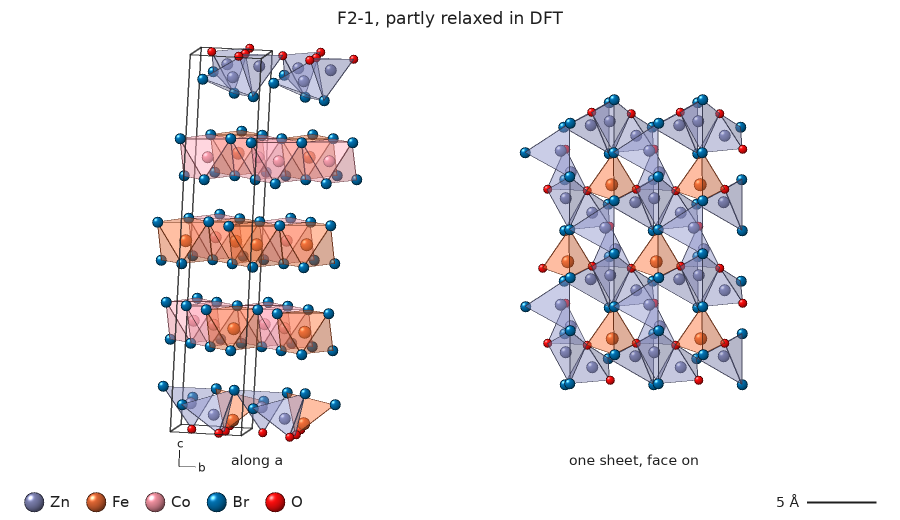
F2-1, partly relaxed in DFT, seen along a (left) and as one sheet, face on (right), with its conventional cell outlined. Polyhedra are drawn round Zn, Fe and Co.

Volume 23.71 Å³/atom. Energy +2.1 meV/atom above DFT's lowest, where the learned potential had +1.4 above its own lowest of these.
On the final k-mesh, 3×3×1, the largest force is 0.159 eV/Å.
The gap is 0.31 eV, and the smallest direct one 0.32 eV.
The valence top lies at k = (-0.333, 0.333, 0.000) in the calculated cell's axes in the down spin, and is 93% Fe d. Its inverse masses along x, y and z are 0.06, -0.01 and 0.00 per electron mass.
The conduction bottom lies at k = (0.333, 0.000, 0.000) in the calculated cell's axes in the down spin, and is 81% Co d and 16% Fe d. Its inverse masses along x, y and z are 0.04, 0.30 and 0.00 per electron mass.
The net moment's size is 35.00 μB for the 42 atoms, with O 0.01 to 0.08, Fe 3.48 to 3.51, Co 2.54 and Br 0.00 to 0.14 in the atoms' spheres.
The relaxation and the bands in r²SCAN+rVV10 took 9533 s on 60 CPU cores (Intel(R) Xeon(R) Processor), not counting earlier runs of it.
The density of states per eV and atom, smeared by 0.1 eV, against the energy in eV from the valence top. An orbital's share counts only what lies in the atoms' spheres. Energies with no states are left out. Columns: total, O p, Fe d, Co d, Zn s, Zn d, Br p, Br d, up, down.
-8.0: 0.13 0.03 0.00 0.00 0.01 0.07 0.00 0.00 0.09 0.04
-7.8: 0.40 0.07 0.00 0.00 0.01 0.26 0.00 0.00 0.20 0.20
-7.6: 0.63 0.09 0.00 0.00 0.01 0.45 0.01 0.00 0.31 0.32
-7.4: 0.71 0.05 0.00 0.00 0.00 0.57 0.02 0.00 0.35 0.36
-7.2: 1.22 0.03 0.00 0.00 0.01 1.04 0.04 0.00 0.61 0.61
-7.0: 1.01 0.02 0.00 0.00 0.00 0.89 0.03 0.00 0.50 0.51
-6.8: 0.88 0.01 0.00 0.00 0.01 0.79 0.02 0.00 0.44 0.44
-6.6: 0.74 0.01 0.00 0.00 0.01 0.65 0.02 0.00 0.37 0.37
-6.4: 0.27 0.01 0.00 0.00 0.00 0.19 0.02 0.00 0.15 0.12
-6.2: 0.28 0.01 0.01 0.01 0.01 0.04 0.07 0.00 0.25 0.03
-6.0: 0.51 0.03 0.02 0.01 0.03 0.09 0.13 0.00 0.30 0.21
-5.8: 0.88 0.04 0.04 0.05 0.03 0.09 0.26 0.00 0.57 0.31
-5.6: 0.94 0.03 0.05 0.09 0.03 0.06 0.28 0.00 0.68 0.26
-5.4: 1.34 0.02 0.09 0.20 0.02 0.05 0.42 0.00 0.84 0.50
-5.2: 1.30 0.02 0.14 0.30 0.01 0.03 0.36 0.00 0.87 0.42
-5.0: 1.33 0.02 0.19 0.20 0.00 0.03 0.39 0.00 0.81 0.52
-4.8: 1.05 0.03 0.18 0.13 0.00 0.03 0.30 0.00 0.67 0.38
-4.6: 0.62 0.03 0.12 0.09 0.00 0.03 0.15 0.00 0.47 0.16
-4.4: 0.75 0.04 0.16 0.12 0.01 0.04 0.17 0.00 0.57 0.19
-4.2: 0.89 0.04 0.16 0.07 0.00 0.03 0.27 0.00 0.48 0.41
-4.0: 1.00 0.04 0.17 0.08 0.00 0.03 0.33 0.00 0.53 0.47
-3.8: 1.22 0.05 0.14 0.12 0.00 0.03 0.45 0.00 0.71 0.51
-3.6: 1.48 0.05 0.12 0.18 0.00 0.04 0.58 0.00 0.78 0.70
-3.4: 1.73 0.05 0.11 0.19 0.00 0.04 0.74 0.00 0.68 1.04
-3.2: 1.39 0.05 0.08 0.17 0.00 0.04 0.59 0.00 0.53 0.86
-3.0: 1.29 0.05 0.07 0.25 0.00 0.04 0.49 0.00 0.67 0.62
-2.8: 1.34 0.06 0.07 0.26 0.00 0.04 0.53 0.00 0.74 0.60
-2.6: 1.11 0.07 0.09 0.11 0.00 0.04 0.47 0.00 0.57 0.54
-2.4: 0.92 0.08 0.18 0.05 0.00 0.04 0.33 0.00 0.59 0.33
-2.2: 0.79 0.07 0.14 0.02 0.00 0.03 0.32 0.00 0.52 0.27
-2.0: 0.77 0.05 0.13 0.04 0.00 0.02 0.32 0.00 0.52 0.25
-1.8: 0.69 0.02 0.09 0.13 0.00 0.01 0.27 0.00 0.57 0.12
-1.6: 0.94 0.01 0.09 0.37 0.00 0.00 0.28 0.00 0.58 0.35
-1.4: 1.13 0.01 0.13 0.44 0.00 0.00 0.34 0.00 0.63 0.50
-1.2: 0.61 0.00 0.08 0.23 0.00 0.00 0.20 0.00 0.34 0.27
-1.0: 0.08 0.00 0.01 0.02 0.00 0.00 0.03 0.00 0.06 0.02
-0.4: 0.08 0.00 0.06 0.00 0.00 0.00 0.00 0.00 0.00 0.08
-0.2: 0.31 0.00 0.24 0.01 0.00 0.00 0.01 0.00 0.00 0.31
0.0: 0.19 0.00 0.15 0.00 0.00 0.00 0.01 0.00 0.00 0.19
0.2: 0.08 0.00 0.02 0.05 0.00 0.00 0.00 0.00 0.00 0.08
0.4: 0.39 0.00 0.03 0.30 0.00 0.00 0.01 0.00 0.00 0.39
0.6: 0.14 0.00 0.01 0.11 0.00 0.00 0.00 0.00 0.00 0.14
0.8: 0.13 0.00 0.09 0.01 0.00 0.00 0.00 0.00 0.00 0.13
1.0: 0.44 0.00 0.31 0.05 0.00 0.00 0.01 0.00 0.00 0.44
1.2: 0.51 0.00 0.27 0.14 0.00 0.00 0.03 0.00 0.00 0.51
1.4: 0.71 0.00 0.09 0.44 0.00 0.00 0.08 0.01 0.00 0.71
1.6: 0.50 0.00 0.13 0.24 0.00 0.00 0.06 0.00 0.00 0.50
1.8: 0.54 0.01 0.35 0.04 0.00 0.00 0.05 0.00 0.01 0.53
2.0: 0.17 0.00 0.11 0.01 0.00 0.00 0.01 0.00 0.00 0.17
2.2: 0.02 0.00 0.01 0.00 0.00 0.00 0.00 0.00 0.00 0.02
2.4: 0.01 0.00 0.01 0.00 0.00 0.00 0.00 0.00 0.00 0.01
2.6: 0.27 0.00 0.16 0.00 0.01 0.00 0.02 0.00 0.05 0.22
2.8: 0.39 0.00 0.25 0.00 0.01 0.00 0.04 0.00 0.02 0.36
3.0: 0.08 0.00 0.04 0.00 0.01 0.00 0.01 0.00 0.00 0.08
3.2: 0.05 0.00 0.00 0.00 0.01 0.00 0.01 0.00 0.04 0.01
3.4: 0.14 0.01 0.00 0.00 0.03 0.00 0.02 0.00 0.09 0.05
3.6: 0.14 0.01 0.00 0.00 0.03 0.00 0.02 0.01 0.07 0.08
3.8: 0.20 0.01 0.00 0.00 0.03 0.00 0.02 0.01 0.15 0.05
4.0: 0.37 0.01 0.00 0.00 0.06 0.00 0.04 0.02 0.23 0.14
4.2: 0.27 0.01 0.00 0.00 0.03 0.00 0.03 0.02 0.18 0.09
4.4: 0.29 0.01 0.00 0.00 0.01 0.00 0.03 0.02 0.19 0.10
4.6: 0.38 0.01 0.00 0.00 0.01 0.00 0.05 0.02 0.26 0.12
4.8: 0.49 0.01 0.00 0.00 0.01 0.00 0.07 0.03 0.30 0.19
5.0: 0.35 0.01 0.00 0.00 0.01 0.00 0.05 0.02 0.19 0.16
5.2: 0.34 0.01 0.00 0.00 0.01 0.00 0.04 0.02 0.09 0.25
5.4: 0.39 0.01 0.00 0.00 0.01 0.00 0.04 0.03 0.16 0.24
5.6: 0.49 0.01 0.00 0.00 0.01 0.00 0.05 0.03 0.19 0.30
5.8: 0.57 0.01 0.00 0.00 0.01 0.01 0.05 0.04 0.25 0.33
6.0: 0.57 0.01 0.00 0.00 0.01 0.00 0.05 0.05 0.33 0.24
6.2: 0.62 0.01 0.00 0.00 0.01 0.00 0.05 0.05 0.38 0.24
6.4: 0.61 0.01 0.00 0.00 0.01 0.01 0.04 0.06 0.30 0.31
6.6: 0.61 0.01 0.01 0.00 0.01 0.01 0.05 0.06 0.22 0.39
6.8: 0.55 0.01 0.01 0.00 0.01 0.01 0.04 0.06 0.28 0.26
7.0: 0.54 0.01 0.01 0.00 0.01 0.01 0.04 0.06 0.30 0.24
7.2: 0.56 0.01 0.01 0.01 0.01 0.01 0.04 0.06 0.33 0.23
7.4: 0.70 0.01 0.01 0.01 0.01 0.01 0.05 0.08 0.38 0.32

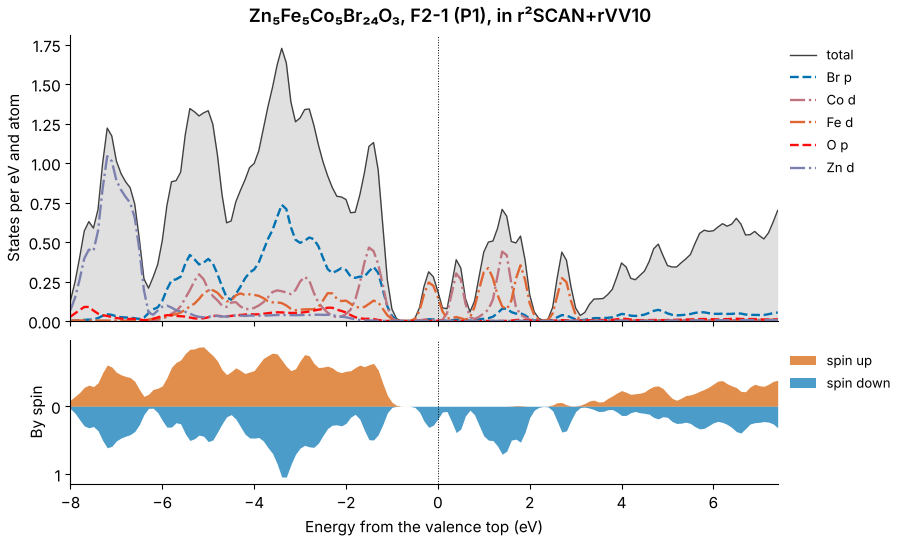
Density of states of F2-1, smeared by 0.1 eV. The gap on the k-mesh is 0.31 eV. The valence top has most weight on Fe d, and the conduction bottom on Co d. No bands along a path were calculated for this cell of 42 atoms.

F2-407, an ordering of polymorph F2, has 42 atoms in the cell that was calculated.
Its relaxation, from the learned potential's structure, with the volume in Å³/atom, the pressure in GPa, the largest force in eV/Å and the energy in meV/atom above the last step's:
23.871 -0.20 0.206 +0.41
23.440 +0.22 0.208 +0.66
23.731 +0.06 0.158 +0.17
23.683 +0.17 0.197 +0.39
23.752 +0.04 0.030 0.00
Relaxed:
P1; a 6.448, b 6.452, c 27.727, α 86.3, β 88.8, γ 60.1
Zn 0.395 0.006 0.971
Zn 0.475 0.403 0.935
Zn 0.290 0.320 0.045
Zn 0.891 0.537 0.960
Zn 0.657 0.698 0.065
Fe 0.726 0.966 0.274
Fe 0.405 0.898 0.497
Fe 0.084 0.829 0.720
Fe 0.749 0.500 0.720
Fe 0.855 0.151 0.021
Co 0.739 0.231 0.496
Co 0.072 0.565 0.496
Co 0.391 0.633 0.274
Co 0.059 0.300 0.274
Co 0.419 0.165 0.720
Br 0.751 0.818 0.773
Br 0.057 0.981 0.221
Br 0.728 0.288 0.326
Br 0.744 0.181 0.667
Br 0.739 0.914 0.444
Br 0.071 0.882 0.549
Br 0.044 0.720 0.072
Br 0.084 0.771 0.935
Br 0.419 0.480 0.773
Br 0.724 0.645 0.221
Br 0.394 0.950 0.326
Br 0.417 0.850 0.667
Br 0.402 0.579 0.444
Br 0.745 0.547 0.549
Br 0.732 0.331 0.104
Br 0.760 0.448 0.887
Br 0.090 0.147 0.773
Br 0.386 0.320 0.221
Br 0.064 0.614 0.326
Br 0.085 0.512 0.667
Br 0.067 0.249 0.444
Br 0.409 0.217 0.549
Br 0.387 0.024 0.111
Br 0.410 0.125 0.888
O 0.093 0.239 0.001
O 0.608 0.699 0.998
O 0.548 0.220 0.998
Zn has 3 or 4 Br/O at 1.87–2.58 Å (uncounted ones from 2.23); Fe has 4 or 6 Br/O at 1.92–2.72 Å; Co has 6 Br at 2.58–2.59 Å.
By those neighbours, the Zn polyhedra share corners with one another and form sheets; the Fe polyhedra share edges with one another and form isolated groups and sheets; the Co polyhedra share edges with one another and form isolated groups and sheets. All the bonds between cations and anions together form sheets.

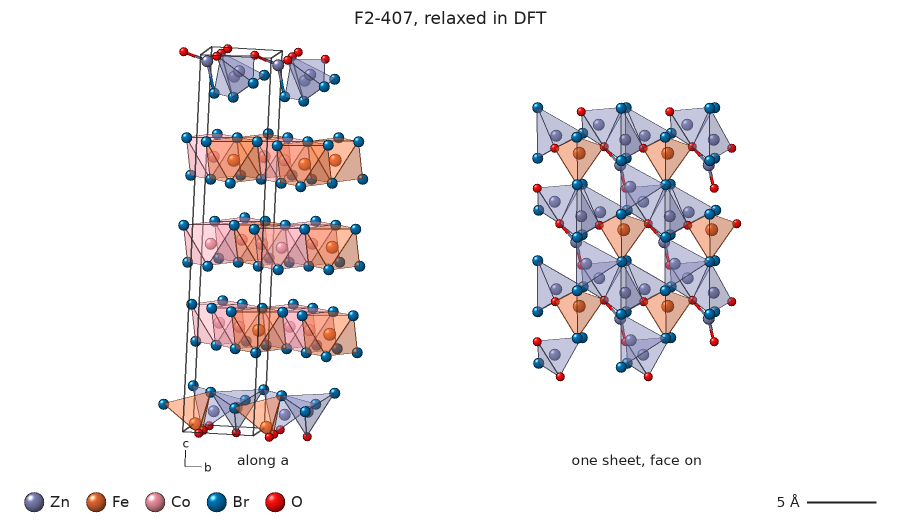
F2-407, relaxed in DFT, seen along a (left) and as one sheet, face on (right), with its conventional cell outlined. Polyhedra are drawn round Zn, Fe and Co where four to nine neighbours enclose it.

Volume 23.75 Å³/atom. Energy +1.9 meV/atom above DFT's lowest, where the learned potential had +1.6 above its own lowest of these.
On the final k-mesh, 4×4×1, the largest force is 0.087 eV/Å.
The gap is 0.28 eV, and the smallest direct one 0.30 eV.
The valence top lies at k = (0.500, 0.500, 0.000) in the calculated cell's axes in the down spin, and is 93% Fe d. Its inverse masses along x, y and z are 0.07, 0.04 and 0.00 per electron mass.
The conduction bottom lies at k = (0.000, 0.500, 0.000) in the calculated cell's axes in the down spin, and is 72% Co d and 25% Fe d. Its inverse masses along x, y and z are 0.49, 0.40 and 0.00 per electron mass.
The net moment's size is 35.00 μB for the 42 atoms, with O 0.01 to 0.08, Fe 3.48 to 3.51, Co 2.53 and Br 0.00 to 0.14 in the atoms' spheres.
The relaxation and the bands in r²SCAN+rVV10 took 7629 s on 60 CPU cores (Intel(R) Xeon(R) Processor), not counting earlier runs of it.
The density of states per eV and atom, smeared by 0.1 eV, against the energy in eV from the valence top. An orbital's share counts only what lies in the atoms' spheres. Energies with no states are left out. Columns: total, O p, Fe d, Co d, Zn s, Zn d, Br p, Br d, up, down.
-8.0: 0.14 0.03 0.00 0.00 0.01 0.07 0.00 0.00 0.10 0.04
-7.8: 0.41 0.07 0.00 0.00 0.01 0.27 0.01 0.00 0.21 0.20
-7.6: 0.63 0.09 0.00 0.00 0.01 0.45 0.01 0.00 0.31 0.32
-7.4: 0.72 0.05 0.00 0.00 0.00 0.58 0.02 0.00 0.35 0.36
-7.2: 1.21 0.03 0.00 0.00 0.01 1.03 0.04 0.00 0.60 0.61
-7.0: 1.01 0.02 0.00 0.00 0.00 0.89 0.03 0.00 0.50 0.51
-6.8: 0.91 0.01 0.00 0.00 0.01 0.81 0.02 0.00 0.45 0.46
-6.6: 0.73 0.01 0.00 0.00 0.01 0.65 0.02 0.00 0.36 0.37
-6.4: 0.23 0.00 0.00 0.00 0.00 0.17 0.02 0.00 0.12 0.11
-6.2: 0.25 0.01 0.01 0.01 0.01 0.04 0.06 0.00 0.22 0.03
-6.0: 0.65 0.03 0.03 0.02 0.03 0.09 0.17 0.00 0.47 0.18
-5.8: 0.83 0.04 0.03 0.04 0.03 0.09 0.24 0.00 0.48 0.35
-5.6: 1.03 0.03 0.06 0.10 0.03 0.06 0.32 0.00 0.63 0.40
-5.4: 1.19 0.02 0.10 0.20 0.02 0.04 0.35 0.00 0.87 0.32
-5.2: 1.32 0.01 0.15 0.28 0.01 0.02 0.37 0.00 0.87 0.45
-5.0: 1.32 0.02 0.19 0.21 0.00 0.03 0.39 0.00 0.81 0.51
-4.8: 1.03 0.03 0.18 0.15 0.01 0.03 0.28 0.00 0.73 0.31
-4.6: 0.69 0.03 0.13 0.06 0.00 0.03 0.19 0.00 0.44 0.25
-4.4: 0.79 0.04 0.15 0.10 0.01 0.04 0.20 0.00 0.51 0.29
-4.2: 0.95 0.04 0.16 0.12 0.00 0.03 0.27 0.00 0.58 0.37
-4.0: 1.00 0.04 0.19 0.08 0.00 0.03 0.32 0.00 0.56 0.43
-3.8: 1.18 0.05 0.13 0.11 0.00 0.03 0.43 0.00 0.64 0.54
-3.6: 1.42 0.05 0.11 0.14 0.00 0.04 0.58 0.00 0.68 0.74
-3.4: 1.59 0.05 0.11 0.18 0.00 0.03 0.67 0.00 0.66 0.93
-3.2: 1.49 0.05 0.08 0.23 0.00 0.04 0.61 0.00 0.64 0.85
-3.0: 1.45 0.06 0.07 0.27 0.00 0.04 0.57 0.00 0.73 0.71
-2.8: 1.29 0.06 0.08 0.21 0.00 0.04 0.52 0.00 0.67 0.62
-2.6: 0.94 0.07 0.09 0.09 0.00 0.04 0.38 0.00 0.53 0.41
-2.4: 1.06 0.09 0.18 0.07 0.00 0.04 0.41 0.00 0.63 0.43
-2.2: 0.80 0.07 0.14 0.03 0.00 0.03 0.32 0.00 0.53 0.28
-2.0: 0.69 0.05 0.12 0.04 0.00 0.02 0.28 0.00 0.47 0.21
-1.8: 0.71 0.03 0.09 0.14 0.00 0.01 0.27 0.00 0.60 0.11
-1.6: 0.98 0.01 0.10 0.38 0.00 0.00 0.29 0.00 0.60 0.38
-1.4: 1.11 0.01 0.12 0.45 0.00 0.00 0.33 0.00 0.60 0.51
-1.2: 0.58 0.00 0.08 0.21 0.00 0.00 0.19 0.00 0.34 0.24
-1.0: 0.05 0.00 0.01 0.01 0.00 0.00 0.02 0.00 0.04 0.01
-0.4: 0.10 0.00 0.07 0.00 0.00 0.00 0.00 0.00 0.00 0.10
-0.2: 0.32 0.00 0.25 0.01 0.00 0.00 0.01 0.00 0.00 0.32
0.0: 0.17 0.00 0.14 0.00 0.00 0.00 0.01 0.00 0.00 0.17
0.2: 0.08 0.00 0.01 0.05 0.00 0.00 0.00 0.00 0.00 0.08
0.4: 0.41 0.00 0.03 0.32 0.00 0.00 0.01 0.00 0.00 0.41
0.6: 0.12 0.00 0.01 0.09 0.00 0.00 0.00 0.00 0.00 0.12
0.8: 0.15 0.00 0.11 0.01 0.00 0.00 0.01 0.00 0.00 0.15
1.0: 0.44 0.00 0.31 0.05 0.00 0.00 0.01 0.00 0.00 0.44
1.2: 0.52 0.00 0.26 0.16 0.00 0.00 0.03 0.00 0.00 0.52
1.4: 0.70 0.00 0.09 0.43 0.00 0.00 0.08 0.01 0.00 0.70
1.6: 0.50 0.00 0.15 0.22 0.00 0.00 0.06 0.00 0.00 0.50
1.8: 0.53 0.01 0.36 0.04 0.00 0.00 0.05 0.00 0.00 0.53
2.0: 0.13 0.00 0.09 0.01 0.00 0.00 0.01 0.00 0.00 0.13
2.2: 0.03 0.00 0.01 0.00 0.00 0.00 0.00 0.00 0.02 0.01
2.4: 0.05 0.00 0.01 0.00 0.01 0.00 0.01 0.00 0.03 0.03
2.6: 0.24 0.00 0.17 0.00 0.01 0.00 0.02 0.00 0.00 0.24
2.8: 0.34 0.00 0.25 0.00 0.00 0.00 0.03 0.00 0.01 0.33
3.0: 0.10 0.00 0.03 0.00 0.01 0.00 0.01 0.00 0.05 0.05
3.2: 0.08 0.00 0.00 0.00 0.02 0.00 0.01 0.00 0.04 0.05
3.4: 0.14 0.01 0.00 0.00 0.03 0.00 0.02 0.01 0.10 0.04
3.6: 0.13 0.01 0.00 0.00 0.03 0.00 0.02 0.01 0.06 0.08
3.8: 0.19 0.01 0.00 0.00 0.03 0.00 0.02 0.01 0.14 0.05
4.0: 0.39 0.01 0.00 0.00 0.06 0.00 0.05 0.02 0.24 0.15
4.2: 0.28 0.01 0.00 0.00 0.03 0.00 0.04 0.02 0.20 0.08
4.4: 0.26 0.01 0.00 0.00 0.02 0.00 0.04 0.02 0.19 0.08
4.6: 0.42 0.01 0.00 0.00 0.01 0.00 0.06 0.03 0.28 0.14
4.8: 0.46 0.01 0.00 0.00 0.01 0.00 0.07 0.03 0.29 0.17
5.0: 0.34 0.01 0.00 0.00 0.01 0.00 0.05 0.02 0.14 0.20
5.2: 0.31 0.01 0.00 0.00 0.01 0.00 0.03 0.02 0.11 0.20
5.4: 0.44 0.01 0.00 0.00 0.01 0.00 0.04 0.03 0.17 0.28
5.6: 0.61 0.01 0.00 0.00 0.01 0.00 0.06 0.04 0.28 0.33
5.8: 0.56 0.01 0.00 0.00 0.01 0.01 0.05 0.04 0.27 0.29
6.0: 0.57 0.01 0.00 0.00 0.01 0.00 0.05 0.04 0.22 0.35
6.2: 0.54 0.01 0.00 0.00 0.01 0.00 0.04 0.04 0.31 0.23
6.4: 0.52 0.01 0.00 0.00 0.01 0.01 0.04 0.04 0.26 0.26
6.6: 0.54 0.01 0.01 0.00 0.01 0.01 0.04 0.05 0.23 0.31
6.8: 0.50 0.01 0.01 0.00 0.01 0.01 0.04 0.05 0.29 0.21

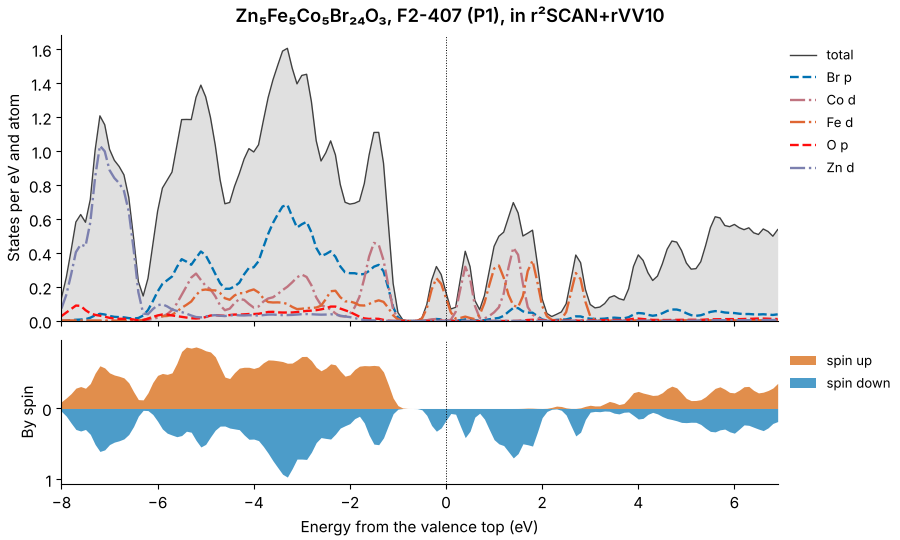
Density of states of F2-407, smeared by 0.1 eV. The gap on the k-mesh is 0.28 eV. The valence top has most weight on Fe d, and the conduction bottom on Co d. No bands along a path were calculated for this cell of 42 atoms.
